# The statistical mechanics of Mg3Ga2B4O12

The nominal charges in Mg3Ga2B4O12 are Mg +2, Ga +3, B +3 and O -2. This works out the orderings within each of its polymorphs, which polymorph is lowest at each temperature, and whether it would split into other compounds. These energies come from a learned interatomic potential, not from DFT, and are for static structures at zero pressure. Heights are in meV per atom above the lowest state that the search found. A structure is given by its space group, its conventional cell in Å and degrees, and one atom of each site, with its Wyckoff position and fractional coordinates. Wave vectors and meshes refer to the primitive cell that was calculated, which isn't always the one printed. An atom's neighbours are those within 1.2 times the distance of its nearest, with each distance scaled by the two atoms' covalent radii, and any within the sum of those radii.

## Exchanges

The energy in eV to exchange two atoms and relax, from the cheapest to the dearest exchange tried:
In S1, in a cell of 63 atoms: B with Mg, 1.82 to 4.90; B with Ga, 2.33 to 3.49; Mg with Ga, 0.52 to 0.85.
In S3, in a cell of 42 atoms: B with Mg, 2.90 to 4.83; B with Ga, 2.36 to 5.03; Mg with Ga, 0.09 to 1.24.
In S8, in a cell of 63 atoms: B with Mg, 2.63 to 4.29; B with Ga, 2.64 to 3.24; Mg with Ga, 0.28 to 0.69.

## Framework F1

Framework F1 was taken from state S1. In its cell of 63 atoms, Mg and Ga share sites, which gives 5005 arrangements. With the shared sites taken as alike it has space group P-1, and 6 symmetry operations map the cell on itself. Symmetry leaves 855 distinct ones, and all were relaxed.

At 300 K, kT = 0.02585 eV. For F1, the 10 largest terms g exp(−ΔE/kT), with ΔE in eV for the cell of 63 atoms above its lowest ordering, and g the number of arrangements that an ordering stands for:
1 × exp(−0.0000/0.02585) = 1
6 × exp(−0.4737/0.02585) = 6.613e-08
6 × exp(−0.4900/0.02585) = 3.518e-08
6 × exp(−0.5346/0.02585) = 6.281e-09
6 × exp(−0.6016/0.02585) = 4.698e-10
6 × exp(−0.6173/0.02585) = 2.555e-10
6 × exp(−0.6459/0.02585) = 8.471e-11
6 × exp(−0.6620/0.02585) = 4.539e-11
6 × exp(−0.6866/0.02585) = 1.75e-11
3 × exp(−0.6895/0.02585) = 7.843e-12
The other 845 orderings add 7.07e-13.
Z = 1, so F = −kT ln Z = 0.0000 eV for the cell, or 0.00 meV/atom. The mean ΔE is 0.0000 eV, so S = ln Z + ⟨ΔE⟩/kT = 0.000 + 0.000 = 0.000 k for the cell, against ln 5005 = 8.518 k for a random arrangement.

The lowest ordering of F1:
P-1; a 3.173, b 7.639, c 9.118, α 107.2, β 100.0, γ 90.0
Mg 1h 0.500 0.500 0.500
Mg 2i 0.314 0.162 0.128
Ga 2i 0.982 0.176 0.465
B 2i 0.141 0.485 0.782
B 2i 0.849 0.835 0.200
O 2i 0.058 0.426 0.617
O 2i 0.440 0.229 0.381
O 2i 0.805 0.950 0.111
O 2i 0.177 0.666 0.853
O 2i 0.071 0.084 0.638
O 2i 0.820 0.648 0.141
Mg has 6 O at 2.03–2.24 Å; Ga has 5 O at 1.86–1.98 Å; B has 3 O at 1.33–1.41 Å.
Volume 9.88 Å³/atom. Energy 0.0 meV/atom.

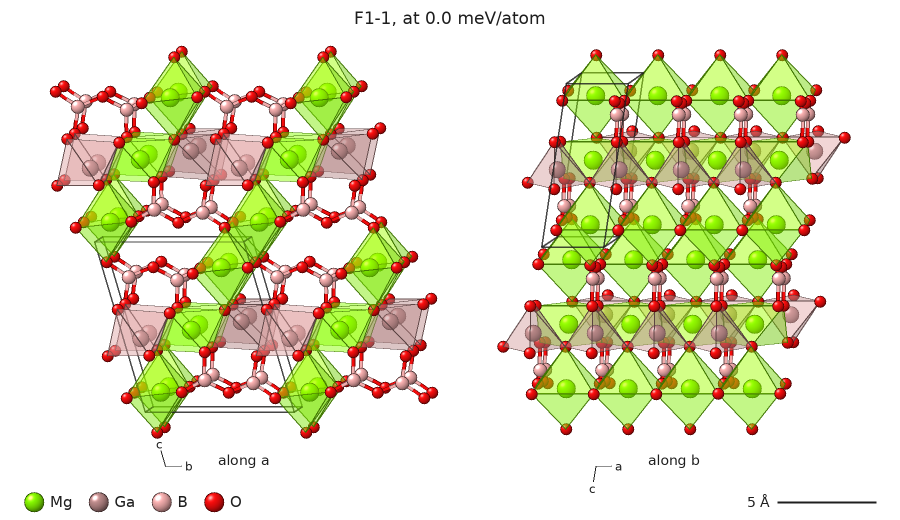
F1-1, at 0.0 meV/atom, seen along a (left) and along b (right), with its conventional cell outlined. Polyhedra are drawn round Mg and Ga.

The special quasirandom structure of F1, relaxed:
P1; a 7.795, b 9.379, c 9.489, α 67.0, β 68.5, γ 74.5
Mg 0.163 0.397 0.520
Mg 0.832 0.247 0.132
Mg 0.501 0.502 0.501
Mg 0.165 0.415 0.872
Mg 0.831 0.284 0.481
Mg 0.830 0.575 0.140
Mg 0.504 0.831 0.498
Mg 0.830 0.607 0.471
Mg 0.829 0.912 0.134
Ga 0.502 0.173 0.499
Ga 0.157 0.091 0.869
Ga 0.830 0.943 0.464
Ga 0.171 0.722 0.526
Ga 0.175 0.741 0.871
Ga 0.167 0.061 0.530
B 0.482 0.138 0.214
B 0.837 0.045 0.792
B 0.164 0.286 0.210
B 0.514 0.184 0.789
B 0.488 0.468 0.211
B 0.833 0.367 0.790
B 0.174 0.631 0.205
B 0.520 0.529 0.789
B 0.483 0.805 0.213
B 0.836 0.720 0.792
B 0.169 0.957 0.203
B 0.516 0.862 0.787
O 0.421 0.062 0.385
O 0.240 0.162 0.634
O 0.957 0.983 0.886
O 0.661 0.116 0.138
O 0.102 0.259 0.375
O 0.907 0.064 0.632
O 0.650 0.086 0.858
O 0.349 0.235 0.143
O 0.758 0.156 0.380
O 0.565 0.266 0.627
O 0.330 0.199 0.872
O 0.048 0.357 0.117
O 0.423 0.382 0.376
O 0.229 0.511 0.630
O 0.955 0.295 0.884
O 0.667 0.448 0.131
O 0.101 0.614 0.365
O 0.897 0.388 0.630
O 0.648 0.417 0.859
O 0.358 0.578 0.143
O 0.759 0.499 0.371
O 0.574 0.613 0.630
O 0.334 0.549 0.874
O 0.062 0.698 0.102
O 0.419 0.731 0.379
O 0.227 0.838 0.634
O 0.953 0.655 0.886
O 0.663 0.785 0.134
O 0.097 0.934 0.368
O 0.906 0.750 0.628
O 0.646 0.757 0.857
O 0.351 0.907 0.140
O 0.767 0.835 0.372
O 0.575 0.949 0.626
O 0.328 0.880 0.865
O 0.054 0.028 0.107
Mg has 5 or 6 O at 1.91–2.35 Å (uncounted ones from 2.43); Ga has 5 or 6 O at 1.82–2.15 Å; B has 3 O at 1.32–1.44 Å.
Volume 9.33 Å³/atom. Energy +30.7 meV/atom.

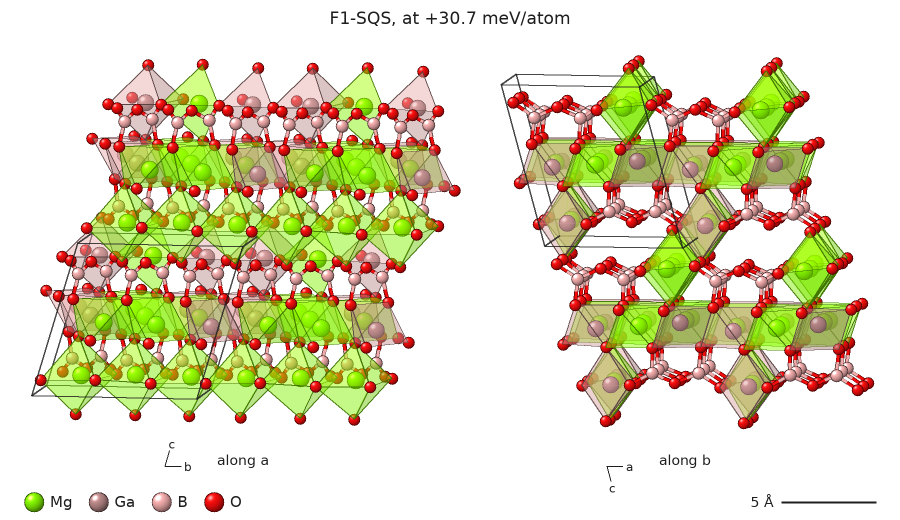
F1-SQS, at +30.7 meV/atom, seen along a (left) and along b (right), with its conventional cell outlined. Polyhedra are drawn round Mg and Ga.

## Framework F2

Framework F2 was taken from state S3. In its cell of 63 atoms, Mg and Ga share sites, which gives 5005 arrangements. With the shared sites taken as alike it has space group P-3, and 18 symmetry operations map the cell on itself. Symmetry leaves 301 distinct ones, and all were relaxed.

At 300 K, kT = 0.02585 eV. For F2, the 10 largest terms g exp(−ΔE/kT), with ΔE in eV for the cell of 63 atoms above its lowest ordering, and g the number of arrangements that an ordering stands for:
18 × exp(−0.0000/0.02585) = 18
2 × exp(−0.0840/0.02585) = 0.07748
1 × exp(−0.0921/0.02585) = 0.02836
18 × exp(−0.3159/0.02585) = 8.864e-05
9 × exp(−0.3192/0.02585) = 3.905e-05
18 × exp(−0.3987/0.02585) = 3.605e-06
18 × exp(−0.3996/0.02585) = 3.484e-06
6 × exp(−0.5557/0.02585) = 2.77e-09
18 × exp(−0.5853/0.02585) = 2.643e-09
18 × exp(−0.6235/0.02585) = 6.036e-10
The other 291 orderings add 5.389e-10.
Z = 18.11, so F = −kT ln Z = -0.0749 eV for the cell, or -1.19 meV/atom. The mean ΔE is 0.0005 eV, so S = ln Z + ⟨ΔE⟩/kT = 2.896 + 0.020 = 2.916 k for the cell, against ln 5005 = 8.518 k for a random arrangement.

The lowest ordering of F2:
P1; a 8.070, b 8.070, c 10.810, α 90.0, β 68.1, γ 60.0
Mg 0.689 0.823 0.471
Mg 0.487 0.924 0.771
Mg 0.648 0.511 0.531
Mg 0.021 0.155 0.471
Mg 0.822 0.256 0.771
Mg 0.981 0.843 0.528
Mg 0.183 0.742 0.227
Mg 0.355 0.490 0.469
Mg 0.316 0.174 0.531
Ga 0.851 0.409 0.227
Ga 0.007 0.997 0.997
Ga 0.343 0.330 0.997
Ga 0.153 0.590 0.772
Ga 0.518 0.075 0.227
Ga 0.662 0.669 0.997
B 0.919 0.710 0.119
B 0.410 0.631 0.883
B 0.427 0.786 0.364
B 0.246 0.875 0.630
B 0.258 0.040 0.121
B 0.747 0.957 0.881
B 0.760 0.122 0.364
B 0.582 0.211 0.631
B 0.590 0.370 0.117
B 0.081 0.294 0.886
B 0.092 0.454 0.364
B 0.916 0.542 0.631
O 0.606 0.537 0.883
O 0.972 0.373 0.368
O 0.014 0.811 0.116
O 0.665 0.013 0.620
O 0.306 0.825 0.882
O 0.623 0.671 0.369
O 0.019 0.512 0.123
O 0.728 0.655 0.621
O 0.322 0.522 0.876
O 0.673 0.323 0.369
O 0.719 0.803 0.123
O 0.372 0.949 0.619
O 0.951 0.862 0.875
O 0.304 0.711 0.376
O 0.348 0.147 0.125
O 0.004 0.343 0.620
O 0.645 0.153 0.882
O 0.946 0.011 0.375
O 0.360 0.845 0.119
O 0.058 0.988 0.622
O 0.657 0.853 0.882
O 0.006 0.651 0.376
O 0.056 0.138 0.125
O 0.701 0.289 0.622
O 0.276 0.205 0.886
O 0.636 0.045 0.370
O 0.682 0.475 0.122
O 0.330 0.675 0.628
O 0.979 0.492 0.878
O 0.286 0.337 0.369
O 0.692 0.173 0.123
O 0.384 0.328 0.627
O 0.988 0.192 0.886
O 0.345 0.986 0.369
O 0.396 0.461 0.115
O 0.036 0.622 0.628
Mg has 6 O at 1.97–2.21 Å; Ga has 6 O at 1.93–2.08 Å; B has 3 O at 1.36–1.41 Å.
Volume 8.74 Å³/atom. Energy +3.0 meV/atom.

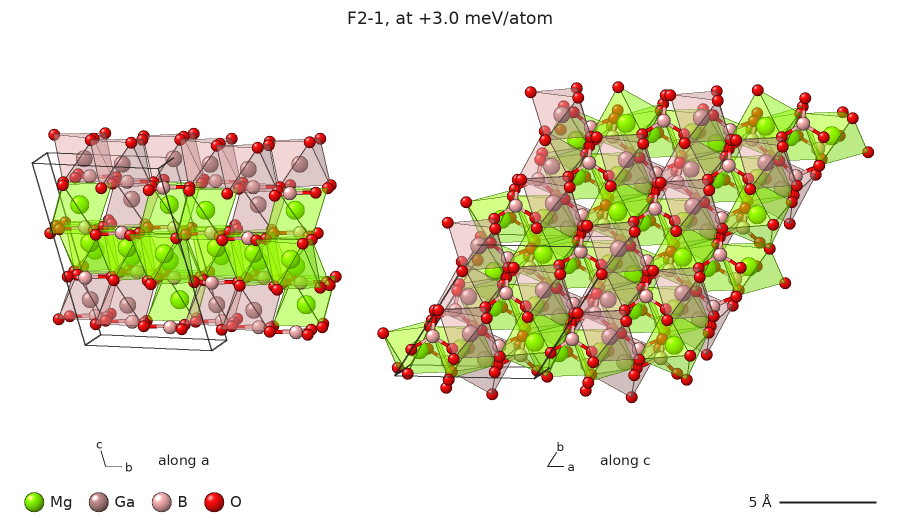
F2-1, at +3.0 meV/atom, seen along a (left) and along c (right), with its conventional cell outlined. Polyhedra are drawn round Mg and Ga.

The special quasirandom structure of F2, relaxed:
P1; a 8.117, b 8.122, c 10.886, α 68.3, β 68.2, γ 60.0
Mg 0.174 0.514 0.469
Mg 0.071 0.402 0.782
Mg 0.009 0.001 0.991
Mg 0.745 0.075 0.786
Mg 0.163 0.816 0.533
Mg 0.512 0.837 0.470
Mg 0.407 0.736 0.782
Mg 0.823 0.497 0.532
Mg 0.335 0.338 0.990
Ga 0.488 0.153 0.530
Ga 0.595 0.259 0.213
Ga 0.848 0.178 0.474
Ga 0.268 0.930 0.217
Ga 0.672 0.672 0.989
Ga 0.925 0.600 0.217
B 0.290 0.626 0.133
B 0.379 0.039 0.879
B 0.217 0.207 0.363
B 0.123 0.131 0.623
B 0.956 0.291 0.130
B 0.042 0.704 0.878
B 0.873 0.886 0.367
B 0.790 0.792 0.625
B 0.628 0.957 0.126
B 0.705 0.375 0.883
B 0.551 0.545 0.363
B 0.468 0.450 0.622
O 0.472 0.141 0.875
O 0.631 0.339 0.378
O 0.192 0.819 0.137
O 0.986 0.684 0.618
O 0.189 0.127 0.873
O 0.329 0.287 0.373
O 0.488 0.528 0.131
O 0.357 0.371 0.609
O 0.480 0.839 0.886
O 0.671 0.000 0.376
O 0.192 0.525 0.138
O 0.049 0.326 0.616
O 0.131 0.813 0.871
O 0.293 0.010 0.369
O 0.855 0.489 0.129
O 0.669 0.339 0.611
O 0.841 0.798 0.885
O 0.984 0.964 0.380
O 0.150 0.195 0.134
O 0.015 0.049 0.612
O 0.141 0.513 0.876
O 0.353 0.656 0.371
O 0.860 0.189 0.136
O 0.709 0.999 0.611
O 0.797 0.477 0.889
O 0.951 0.689 0.373
O 0.522 0.150 0.131
O 0.326 0.017 0.611
O 0.515 0.467 0.879
O 0.667 0.620 0.368
O 0.820 0.863 0.132
O 0.675 0.720 0.619
O 0.816 0.186 0.876
O 0.014 0.320 0.376
O 0.534 0.854 0.125
O 0.390 0.646 0.615
Mg has 5 or 6 O at 1.93–2.29 Å (uncounted ones from 2.32); Ga has 5 or 6 O at 1.85–2.20 Å (uncounted ones from 2.25); B has 3 O at 1.35–1.44 Å.
Volume 8.92 Å³/atom. Energy +52.8 meV/atom.

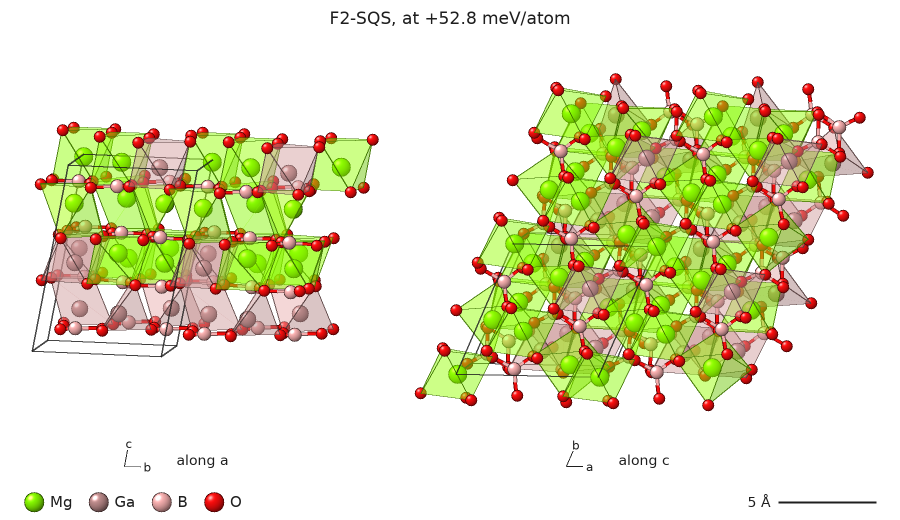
F2-SQS, at +52.8 meV/atom, seen along a (left) and along c (right), with its conventional cell outlined. Polyhedra are drawn round Mg and Ga.

## Framework F3

Framework F3 was taken from state S8. In its cell of 63 atoms, Mg and Ga share sites, which gives 5005 arrangements. With the shared sites taken as alike it has space group P-1, and 6 symmetry operations map the cell on itself. Symmetry leaves 855 distinct ones, and all were relaxed.

At 300 K, kT = 0.02585 eV. For F3, the 10 largest terms g exp(−ΔE/kT), with ΔE in eV for the cell of 63 atoms above its lowest ordering, and g the number of arrangements that an ordering stands for:
1 × exp(−0.0000/0.02585) = 1
6 × exp(−0.2827/0.02585) = 0.0001067
6 × exp(−0.3038/0.02585) = 4.729e-05
6 × exp(−0.4035/0.02585) = 1.001e-06
6 × exp(−0.4216/0.02585) = 4.962e-07
6 × exp(−0.4321/0.02585) = 3.311e-07
3 × exp(−0.4241/0.02585) = 2.256e-07
6 × exp(−0.4469/0.02585) = 1.867e-07
6 × exp(−0.4574/0.02585) = 1.243e-07
6 × exp(−0.4607/0.02585) = 1.092e-07
The other 845 orderings add 6.46e-07.
Z = 1, so F = −kT ln Z = 0.0000 eV for the cell, or 0.00 meV/atom. The mean ΔE is 0.0000 eV, so S = ln Z + ⟨ΔE⟩/kT = 0.000 + 0.002 = 0.002 k for the cell, against ln 5005 = 8.518 k for a random arrangement.

The lowest ordering of F3:
P-1; a 3.139, b 7.617, c 8.719, α 99.2, β 99.9, γ 94.6
Mg 1d 0.500 0.000 0.000
Mg 2i 0.673 0.853 0.376
Ga 2i 0.964 0.693 0.036
B 2i 0.082 0.512 0.290
B 2i 0.832 0.812 0.711
O 2i 0.897 0.480 0.127
O 2i 0.901 0.859 0.876
O 2i 0.801 0.634 0.644
O 2i 0.139 0.682 0.363
O 2i 0.527 0.803 0.123
O 2i 0.797 0.940 0.619
Mg has 6 O at 1.98–2.24 Å; Ga has 5 O at 1.87–2.03 Å; B has 3 O at 1.33–1.42 Å.
Volume 9.59 Å³/atom. Energy +4.3 meV/atom.

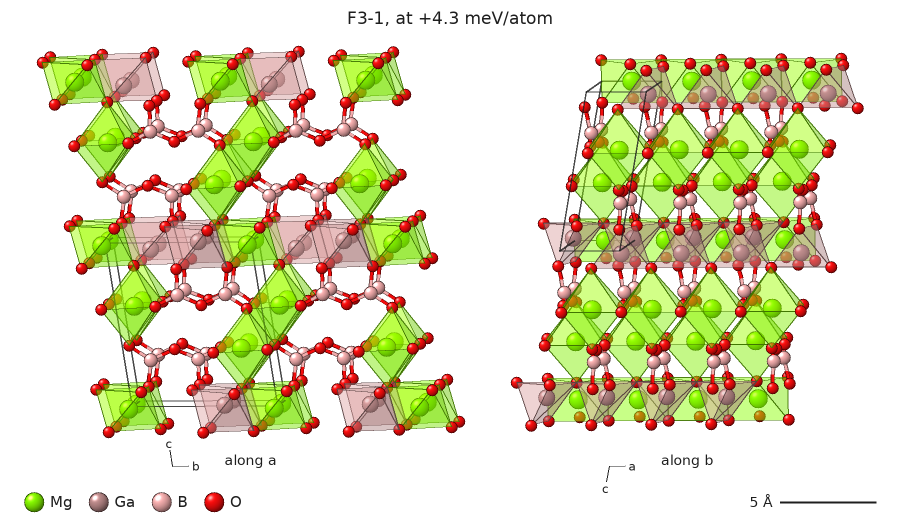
F3-1, at +4.3 meV/atom, seen along a (left) and along b (right), with its conventional cell outlined. Polyhedra are drawn round Mg and Ga.

The special quasirandom structure of F3, relaxed:
P1; a 8.606, b 9.054, c 9.567, α 96.4, β 112.1, γ 116.5
Mg 0.179 0.493 0.025
Mg 0.403 0.257 0.634
Mg 0.497 0.497 0.999
Mg 0.851 0.169 0.026
Mg 0.489 0.173 0.972
Mg 0.253 0.404 0.360
Mg 0.079 0.929 0.636
Mg 0.171 0.173 0.999
Mg 0.936 0.078 0.371
Ga 0.835 0.835 0.001
Ga 0.820 0.495 0.983
Ga 0.591 0.740 0.360
Ga 0.517 0.834 0.023
Ga 0.159 0.842 0.976
Ga 0.739 0.592 0.631
B 0.520 0.006 0.292
B 0.728 0.917 0.707
B 0.263 0.068 0.295
B 0.481 0.983 0.722
B 0.189 0.684 0.282
B 0.406 0.599 0.706
B 0.932 0.739 0.293
B 0.144 0.652 0.715
B 0.857 0.352 0.284
B 0.070 0.263 0.707
B 0.604 0.412 0.292
B 0.816 0.328 0.712
O 0.114 0.656 0.117
O 0.860 0.992 0.869
O 0.570 0.935 0.646
O 0.664 0.976 0.371
O 0.130 0.978 0.131
O 0.875 0.350 0.873
O 0.344 0.020 0.646
O 0.429 0.055 0.359
O 0.475 0.664 0.132
O 0.547 0.360 0.871
O 0.754 0.817 0.605
O 0.231 0.163 0.387
O 0.795 0.337 0.122
O 0.537 0.682 0.871
O 0.237 0.606 0.645
O 0.339 0.660 0.360
O 0.808 0.665 0.127
O 0.545 0.001 0.884
O 0.995 0.676 0.638
O 0.096 0.726 0.357
O 0.134 0.317 0.129
O 0.199 0.007 0.876
O 0.445 0.511 0.612
O 0.893 0.826 0.387
O 0.453 0.977 0.127
O 0.200 0.346 0.867
O 0.905 0.278 0.641
O 0.991 0.312 0.358
O 0.472 0.331 0.133
O 0.220 0.689 0.881
O 0.675 0.365 0.631
O 0.766 0.398 0.358
O 0.794 0.972 0.126
O 0.871 0.685 0.873
O 0.099 0.164 0.613
O 0.580 0.517 0.392
Mg has 5 or 6 O at 1.91–2.39 Å (uncounted ones from 2.31); Ga has 5 or 6 O at 1.84–2.25 Å (uncounted ones from 2.26); B has 3 O at 1.33–1.41 Å.
Volume 9.23 Å³/atom. Energy +26.6 meV/atom.

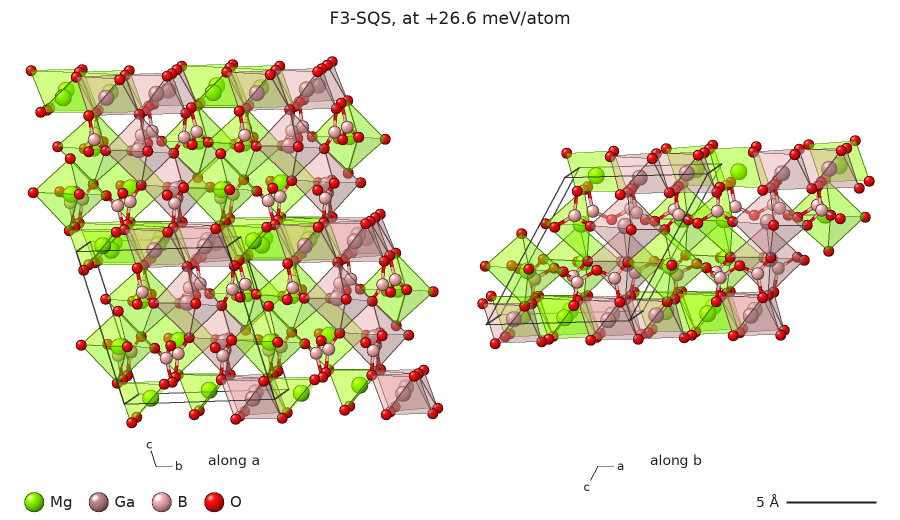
F3-SQS, at +26.6 meV/atom, seen along a (left) and along b (right), with its conventional cell outlined. Polyhedra are drawn round Mg and Ga.

## Competing phases

105 phases of these elements were relaxed in the same potential. They are known or predicted structures, some with an element swapped. The lowest mixture of them with the composition Mg3Ga2B4O12, by shares of the atoms, with formation energies in eV per atom:
0.2857 of Mg2B2O5 (P21/c), -2.9564
0.3810 of MgB4O7 (Pbca), -2.8028
0.3333 of MgGa2O4 (P4122), -2.5336
The mixture's formation energy is -2.7570 and that of the lowest state of Mg3Ga2B4O12 is -2.7237 eV per atom, so the crystal lies 33.3 meV/atom above the mixture at 0 K, without zero-point energy. At 0 K in this potential, Mg3Ga2B4O12 is unstable against decomposition into Mg2B2O5, MgB4O7 and MgGa2O4. A competing phase that the list lacks would raise that height.

Other phases, with the space group that each started in, its formation energy in eV per atom and its height in meV per atom above that mixture's plane, which isn't unique, as the mixture has fewer phases than elements:
O2 (C2/m) -0.001, 0
Mg2B2O5 (P-1) -2.956, 0
O2 (P41212) 0.000, +1
GaBO3 (R-3c) -2.475, +1
Ga2O3 (C2/m) -2.241, +1
MgGaBO4 (Pnma) -2.698, +3
MgB4O7 (Cmcm) -2.797, +6
Mg4B6O13 (I-43m) -2.896, +7
MgGa2O4 (Imma) -2.526, +8
Mg2GaBO5 (Pbam) -2.817, +9
MgGa2O4 (Cm) -2.520, +14
Ga2O3 (Pna21) -2.224, +18
Ga2O3 (R-3c) -2.224, +18
Mg3B2O6 (Pnnm) -2.994, +18
MgB2O4 (C2/c) -2.850, +18
MgGa2O4 (Fd-3m) -2.511, +23
Ga4B2O9 (Cm) -2.355, +43
MgGa4O7 (C2/c) -2.365, +47
Ga4B6O15 (R3) -2.467, +56
B2O3 (Cmc21) -2.651, +59
B2O3 (P3121) -2.640, +70
MgB2O4 (Pbcn) -2.794, +74
MgB4O7 (Pmn21) -2.721, +82
MgO (Fm-3m) -3.095, +169
MgO2 (Pa-3) -1.981, +195
MgO (P63/mmc) -3.048, +215
MgO (P63/mmc) -3.026, +237
MgO (R-3m) -3.025, +238
GaO (Imm2) -1.835, +967
B6O (R-3m) -0.770, +5038
B36O5 (P-1) -0.641, +5309
B84O11 (P1) -0.605, +5387
B8O (Cm) -0.577, +5446
B8O (P21/m) -0.577, +5446
B8O (Pm) -0.577, +5447
Ga (Cmce) 0.000, +5604
Ga (I4/mmm) 0.017, +5621
Ga (Cmcm) 0.020, +5624
Ga (Cmcm) 0.021, +5625
MgGa6 (P4/nbm) -0.025, +5710
Mg2Ga5 (I4/mmm) -0.121, +5746
MgGa2 (Pbam) -0.124, +5787
MgGa2 (P63/mmc) -0.121, +5790
MgGa2 (P6/mmm) -0.098, +5813
Mg3Ga5 (Cmcm) -0.113, +5836
MgGa2 (P63/mmc) -0.058, +5854
Mg2Ga3 (P4/mbm) -0.087, +5886
Mg3Ga4 (Immm) -0.099, +5900
Mg5Ga6 (Cmmm) -0.110, +5912
Mg4Ga5 (C2/m) -0.094, +5919
MgGa (I41/a) -0.144, +5921
Mg13Ga16 (I-43m) -0.088, +5929
MgGa (Cmcm) -0.135, +5930
Mg5Ga6 (P63/mcm) -0.085, +5938
MgGa (P4/mmm) -0.122, +5943
Mg16Ga13 (Cm) -0.105, +6007
Mg16Ga13 (R3m) -0.102, +6011
Mg5Ga4 (C2/m) -0.102, +6014
Mg16Ga13 (I-43m) -0.098, +6014
Mg4Ga3 (P-3) -0.111, +6020
Mg17Ga12 (I-43m) -0.105, +6039
Mg3Ga2 (P4/mbm) -0.095, +6063
Mg7Ga4 (P-6m2) -0.120, +6071
Mg18Ga11 (Cm) -0.096, +6080
Mg5Ga3 (I4/mcm) -0.097, +6083
Mg2Ga (P-62c) -0.133, +6086
Mg2Ga (P-62m) -0.132, +6087
Mg11Ga7 (Fm-3m) -0.063, +6105
Mg2Ga (C2/m) -0.085, +6134
Mg5Ga2 (Ibam) -0.120, +6143
Mg2Ga (Cmcm) -0.073, +6146
Mg7Ga3 (C2/m) -0.085, +6165
Mg28Ga11 (Imm2) -0.085, +6181
Mg3Ga (P63/mmc) -0.076, +6220
Mg3Ga (R-3m) -0.075, +6221
Mg3Ga (Pm-3m) -0.069, +6226
Mg13Ga3 (Amm2) -0.028, +6326
Mg5Ga (R32) -0.029, +6343
Mg5Ga (P-62m) -0.028, +6344
Mg5Ga (Cm) -0.027, +6346
Mg5Ga (Amm2) -0.026, +6346
Mg7Ga (P-6m2) -0.023, +6388
Mg13Ga2 (P-1) 0.003, +6406
Mg8Ga (I4/mmm) -0.016, +6408
Mg15Ga (P-6m2) -0.011, +6458
Mg (P63/mmc) 0.000, +6526
MgB2 (P6/mmm) -0.166, +6527
Mg (P63/mmc) 0.007, +6533
MgB (R-3m) -0.112, +6539
Mg2B (P-3m1) -0.059, +6550
Mg (Im-3m) 0.030, +6556
Mg (I4/mmm) 0.030, +6556
MgB4 (Pnma) -0.156, +6570
MgB7 (Imma) -0.156, +6589
Mg2B25 (P-4n2) -0.090, +6667
MgB4 (P4/mbm) -0.055, +6671
B (R-3m) 0.000, +6776
B (Pnnm) 0.027, +6803
B (R-3m) 0.051, +6827
B (P42/nnm) 0.135, +6911

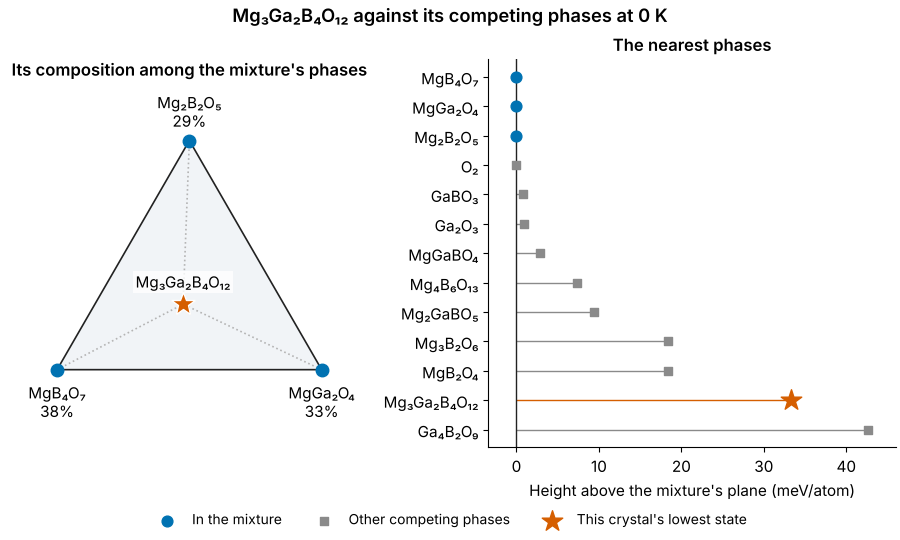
At 0 K the lowest state of Mg3Ga2B4O12 lies 33.3 meV/atom above the lowest mixture of the competing phases that were tried, which by shares of the atoms is 38% MgB4O7, 33% MgGa2O4 and 29% Mg2B2O5. On the right, the lowest form of each nearby phase is set against a plane through the mixture's energies. With fewer phases than elements that plane isn't unique, so the other phases' heights depend on its choice.

## The polymorphs against temperature

A polymorph is one ordered structure, or one framework with all its orderings, and states of nearly the same structure count as one. Its free energy is its static energy, with the free energy of its own orderings if it has any, plus harmonic vibrations, which for a framework are interpolated between those of up to three orderings. The symmetry copies of a framework's lowest ordering don't count as entropy in it. Polymorphs don't mix: at each temperature the crystal takes the one of lowest free energy. The harmonic estimate flatters floppy frameworks, above all when hot, and knows nothing of melting. Orderings are worked out for only a few frameworks at most, so any other polymorph has no entropy of mixing, and its free energy is an upper bound.

The polymorphs in order of free energy at 300 K, with the space group (at a tolerance of its own, so it can differ from the other tables') and the volume in Å³/atom of the lowest state, and the energy in meV per atom above the products: static, and then the free energy at 100, 300, 600 and 900 K:
F1, C2/m, 9.88: +33.3; +32.3, +31.7, +30.6, +29.4 (orderings of one framework)
F3, P-1, 9.59: +37.6; +36.8, +36.6, +36.1, +35.4 (orderings of one framework)
S13, P-1, 9.67: +39.5; +38.6, +38.2, +37.4, +36.5
F2, P1, 8.74: +36.2; +36.8, +38.6, +41.6, +44.4 (orderings of one framework)
S17, P-1, 9.49: +41.2; +40.0, +39.5, +38.6, +37.7
S22, P-1, 9.29: +43.1; +41.6, +41.7, +41.6, +41.3
S25, P-1, 9.28: +43.6; +42.3, +42.6, +42.9, +43.0
S39, P1, 9.28: +45.4; +44.2, +44.4, +44.6, +44.6
S40, P1, 9.16: +45.4; +45.4, +46.2, +47.6, +48.9
S49, P1, 9.36: +47.8; +46.6, +46.5, +46.2, +45.9
S50, P1, 9.27: +47.8; +46.6, +46.9, +47.3, +47.5
S73, C2, 9.26: +50.4; +48.9, +49.2, +49.4, +49.5
S72, C2, 9.26: +50.4; +49.1, +49.3, +49.5, +49.5
S58, P3, 8.89: +48.6; +48.4, +49.6, +51.7, +53.6
S78, C2, 9.51: +51.2; +51.0, +52.4, +56.0, +59.5
S257, P-1, 10.60: +64.4; +62.2, +59.8, +55.8, +51.7 (vibrations borrowed from the most alike state)

Would Mg3Ga2B4O12 split into other compounds? At each temperature in K, its lowest polymorph, that polymorph's free energy in meV per atom above the products', so that it splits where this is positive, and the reaction:
0 (static): S1, +33.3; 3 Mg3Ga2B4O12 → 2 Mg2B2O5 + 2 MgB4O7 + 3 MgGa2O4
100: F1, +32.3; 3 Mg3Ga2B4O12 → 3 Ga2O3 + MgB4O7 + 4 Mg2B2O5
200: F1, +32.0; 3 Mg3Ga2B4O12 → 3 Ga2O3 + MgB4O7 + 4 Mg2B2O5
300: F1, +31.7; 3 Mg3Ga2B4O12 → 3 Ga2O3 + MgB4O7 + 4 Mg2B2O5
450: F1, +31.1; 3 Mg3Ga2B4O12 → 3 Ga2O3 + MgB4O7 + 4 Mg2B2O5
600: F1, +30.6; 3 Mg3Ga2B4O12 → 3 Ga2O3 + MgB4O7 + 4 Mg2B2O5
750: F1, +30.0; 3 Mg3Ga2B4O12 → 3 Ga2O3 + MgB4O7 + 4 Mg2B2O5
900: F1, +29.4; 3 Mg3Ga2B4O12 → 3 Ga2O3 + MgB4O7 + 4 Mg2B2O5

In this potential, at 100, 200, 300, 450, 600, 750 and 900 K Mg3Ga2B4O12 is unstable, and would split into Ga2O3, Mg2B2O5 and MgB4O7. The products are the lowest mixture of the competing phases at each temperature, as ordered harmonic solids or ideal gases at 1 bar. There are no liquids, so a temperature at which a gas appears is rough. They form no solid solutions, which flatters a hot crystal. Nothing here says how fast it would split.

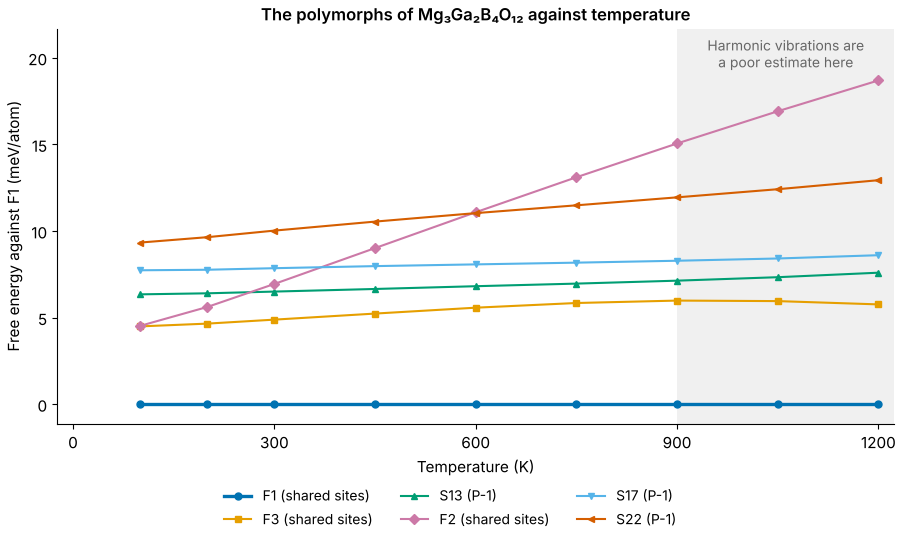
The free energies of the 6 polymorphs that come nearest to the lowest at some temperature up to 900 K, each with harmonic vibrations and any orderings of its own. The lowest is F1 from 100 to 900 K. The next is F3 at 300 K, 4.9 meV/atom higher, and F3 at 900 K, 6.0 meV/atom higher.

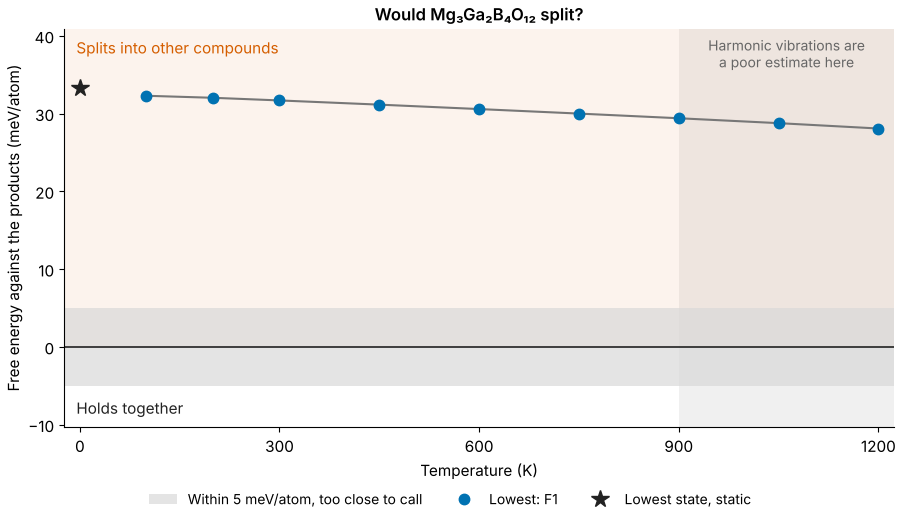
The free energy of the lowest polymorph against the lowest products at each temperature, in the learned potential with harmonic vibrations on both sides. It lies at +31.7 meV/atom at 300 K and +29.4 at 900 K. The products are Ga2O3, Mg2B2O5 and MgB4O7 at 300 K, and the same at 900 K. They form no solid solutions, and nothing is allowed to melt.
